# Phonon polaritons: LiCrGaCuCl6, polymorph F1

The nominal charges in LiCrGaCuCl6 are Li +1, Cr +3, Ga +1, Cu +1 and Cl -1.

The state of this polymorph that was run is F1-1.

The modes are from r²SCAN+rVV10 with a Hubbard U of 2.81 eV on Cr, and the response to a field from HSE06, in our DFT code. The log of the vibrations tells of the spins and the U.

Light and a polar vibration of the same frequency mix into a phonon polariton. Its wave vector is k = 2πν√ε(ν), where ε(ν) is ε∞ plus each mode's S/(ν₀² − ν²). The strengths S follow from the Born charges and the modes, and are printed in the log of the infrared spectrum.

With ε∞ of 3.263, 3.237 and 3.226 along x, y and z, and without damping, these give the following. A dash marks a negative permittivity, at which no wave travels. Only the diagonal is used, which is approximate in a crystal of this low symmetry.

| cm⁻¹ | ε xx | ε yy | ε zz | k/2π along x, y, z's fields (cm⁻¹) |
| --- | --- | --- | --- | --- |
| 5.4 | 5.99 | 6.49 | 9.09 | 13 14 16 |
| 10.4 | 6.00 | 6.50 | 9.19 | 25 27 32 |
| 15.4 | 6.02 | 6.53 | 9.37 | 38 39 47 |
| 20.4 | 6.06 | 6.58 | 9.66 | 50 52 63 |
| 25.4 | 6.13 | 6.66 | 10.19 | 63 66 81 |
| 30.4 | 6.55 | 7.14 | 11.19 | 78 81 102 |
| 35.4 | 6.46 | 6.71 | 11.80 | 90 92 122 |
| 40.4 | 6.28 | 7.21 | 17.51 | 101 108 169 |
| 45.4 | 5.51 | 6.24 | 4.98 | 107 113 101 |
| 50.4 | 6.11 | 6.76 | 15.42 | 125 131 198 |
| 55.4 | 4.72 | 6.55 | -353.12 | 120 142 – |
| 60.4 | 6.39 | 7.36 | -2.08 | 153 164 – |
| 65.4 | 6.84 | 8.37 | 3.02 | 171 189 114 |
| 70.4 | 6.52 | 9.66 | 6.28 | 180 219 176 |
| 75.4 | 7.66 | 6.84 | 5.29 | 209 197 173 |
| 80.4 | 4.23 | 3.84 | 6.37 | 165 158 203 |
| 85.4 | 7.16 | 6.23 | 5.89 | 228 213 207 |
| 90.4 | 7.39 | 7.05 | 9.33 | 246 240 276 |
| 95.4 | 8.19 | 7.18 | 7.56 | 273 256 262 |
| 100.4 | 5.40 | 8.42 | 9.67 | 233 291 312 |
| 105.4 | 3.65 | 7.62 | 6.53 | 201 291 269 |
| 110.4 | 5.94 | 9.47 | 8.13 | 269 340 315 |
| 115.4 | 4.61 | 1.46 | 8.32 | 248 139 333 |
| 120.4 | 5.98 | 5.36 | 15.86 | 294 279 479 |
| 125.4 | 6.45 | 8.41 | 14.34 | 318 364 475 |
| 130.4 | 7.08 | 10.71 | 315.38 | 347 427 2316 |
| 135.4 | 3.56 | 0.94 | -53.72 | 255 131 – |
| 140.4 | 22.68 | 14.39 | -5.69 | 669 533 – |
| 145.4 | 6.46 | 7.54 | -1.66 | 370 399 – |
| 150.4 | 7.14 | 8.83 | -1.25 | 402 447 – |
| 155.4 | 3.82 | 1.48 | 0.36 | 304 189 94 |
| 160.4 | 10.38 | 13.52 | 2.19 | 517 590 237 |
| 165.4 | 150.66 | 803.45 | 5.69 | 2030 4688 395 |
| 170.4 | 5.38 | 1.63 | 3.19 | 395 217 304 |
| 175.4 | 6.51 | 5.57 | 3.83 | 447 414 343 |
| 180.4 | 7.38 | 12.87 | 4.60 | 490 647 387 |
| 185.4 | 9.01 | 9.78 | 6.44 | 557 580 470 |
| 190.4 | 5.89 | 6.70 | -4.40 | 462 493 – |
| 195.4 | 8.62 | 10.60 | 3.35 | 574 636 358 |
| 200.4 | 9.87 | 14.43 | 1.27 | 630 761 226 |
| 205.4 | 11.30 | 14.26 | 4.27 | 690 776 425 |
| 210.4 | 17.79 | 253.79 | 6.42 | 888 3352 533 |
| 215.4 | -18.98 | -60.08 | 3.28 | – – 390 |
| 220.4 | 7.82 | -8.06 | 5.31 | 616 – 508 |
| 225.4 | 16.57 | -0.56 | 6.21 | 918 – 562 |
| 230.4 | 92.50 | 11.54 | 10.09 | 2216 783 732 |
| 235.4 | 71.83 | 80.72 | 15.52 | 1995 2115 927 |
| 240.4 | -11.44 | -4.51 | 7.39 | – – 654 |
| 245.4 | 17.29 | 25.68 | 32.26 | 1020 1244 1394 |
| 250.4 | -0.60 | -0.77 | 11.40 | – – 846 |
| 255.4 | 0.71 | -0.56 | -1.58 | 215 – – |
| 260.4 | 3.84 | 1.47 | 7.45 | 510 316 711 |
| 265.4 | 11.05 | 5.49 | 18.26 | 882 622 1134 |
| 270.4 | 13.05 | 1.57 | 45.01 | 977 339 1814 |
| 275.4 | -15.20 | 0.90 | -12.49 | – 261 – |
| 280.4 | -2.84 | 2.92 | 2.54 | – 479 447 |
| 285.4 | 0.01 | 4.58 | 8.60 | 23 611 837 |
| 290.4 | 1.80 | 11.17 | 31.82 | 389 971 1638 |
| 295.4 | 3.73 | 1.10 | -11.19 | 570 310 – |
| 300.4 | -0.68 | -12.79 | -12.63 | – – – |
| 305.4 | 4.80 | 1.54 | 2.69 | 669 378 501 |
| 310.4 | 8.63 | -0.75 | -14.94 | 912 – – |
| 315.4 | -71.51 | -3.27 | -15.20 | – – – |
| 320.4 | -8.14 | 5.05 | 3.40 | – 720 591 |
| 325.4 | -4.73 | 4.64 | -16.95 | – 701 – |
| 330.4 | -2.66 | -49.33 | -4.83 | – – – |
| 335.4 | -1.35 | -4.70 | -2.49 | – – – |
| 340.4 | -0.44 | 6.08 | 0.95 | – 839 332 |
| 345.4 | -0.21 | -1.74 | -1.07 | – – – |
| 350.4 | 0.17 | -0.67 | -0.42 | 145 – – |
| 355.4 | 0.48 | -0.08 | 0.08 | 246 – 102 |
| 360.4 | 0.77 | 0.31 | 0.69 | 317 202 300 |
| 365.4 | 0.24 | 0.55 | -2.72 | 178 270 – |
| 370.4 | 0.95 | 0.82 | 0.22 | 361 336 174 |
| 375.4 | 1.13 | 1.01 | 0.59 | 399 378 289 |
| 380.4 | 1.27 | 1.17 | 0.82 | 429 411 344 |
| 385.4 | 1.39 | 1.30 | 0.99 | 455 440 384 |
| 390.4 | 1.50 | 1.42 | 1.14 | 478 466 416 |
| 395.4 | 1.59 | 1.53 | 1.26 | 499 488 444 |
| 400.4 | 1.67 | 1.62 | 1.37 | 518 509 469 |
| 405.4 | 1.75 | 1.70 | 1.47 | 536 528 491 |
| 410.4 | 1.82 | 1.77 | 1.56 | 554 546 512 |
| 415.4 | 1.88 | 1.84 | 1.64 | 570 564 531 |
| 420.4 | 1.94 | 1.90 | 1.71 | 586 580 549 |
| 425.4 | 2.00 | 1.96 | 1.77 | 601 595 566 |
| 430.4 | 2.05 | 2.01 | 1.83 | 616 610 583 |
| 435.4 | 2.09 | 2.06 | 1.89 | 630 625 599 |
| 440.4 | 2.14 | 2.10 | 1.94 | 644 639 614 |
| 445.4 | 2.18 | 2.15 | 1.99 | 657 652 629 |
| 450.4 | 2.22 | 2.18 | 2.04 | 671 666 643 |
| 455.4 | 2.25 | 2.22 | 2.08 | 683 679 657 |
| 460.4 | 2.29 | 2.26 | 2.12 | 696 691 670 |

Where some of the whole tensor's principal values are negative and others positive the crystal is hyperbolic, and guides light on cones. These are the ranges over which the number of negative values stays the same, leaving out those narrower than 3 cm⁻¹:

| From (cm⁻¹) | To (cm⁻¹) | Signs |
| --- | --- | --- |
| 55 | 62 | one principal value negative |
| 134 | 140 | one principal value negative |
| 141 | 144 | one principal value negative |
| 149 | 152 | one principal value negative |
| 165 | 171 | one principal value negative |
| 214 | 230 | one principal value negative |
| 231 | 235 | one principal value negative |
| 238 | 244 | two negative |
| 246 | 251 | two negative |
| 254 | 260 | one principal value negative |
| 267 | 270 | one principal value negative |
| 277 | 287 | one principal value negative |
| 292 | 303 | one principal value negative |
| 304 | 307 | one principal value negative |
| 309 | 315 | one principal value negative |
| 319 | 324 | one principal value negative |
| 324 | 330 | two negative |
| 330 | 338 | all three negative |
| 341 | 347 | all three negative |
| 351 | 361 | one principal value negative |
| 365 | 370 | one principal value negative |

A flat face binds a surface polariton near where ε rises through −1, and a small sphere resonates where it rises through −2. Taking each axis as if it were isotropic, and leaving out crossings that lie within 1 cm⁻¹ of a mode with strength along that axis:

| Axis | ε = −1 (cm⁻¹) | ε = −2 (cm⁻¹) |
| --- | --- | --- |
| x | 217, 244, 250, 283, 338 | 217, 244, 249, 282, 332 |
| y | 169, 212, 225, 243, 250, 255, 268, 295, 316, 339, 348 | 169, 212, 224, 242, 249, 268, 294, 302, 338, 345 |
| z | 61, 146, 151, 191, 256, 278, 298, 303, 312, 339, 346, 366 | 60, 150, 191, 255, 278, 298, 303, 312, 337, 342 |

With a break of under 0.5 cm⁻¹ taken as none, the widest band in which ε is under −1 is 314.7–337.6 cm⁻¹ along x, 214.3–225.0 cm⁻¹ along y and 323.7–339.4 cm⁻¹ along z. Such a band can end within 1 cm⁻¹ of a mode, and so at a crossing that the table leaves out.

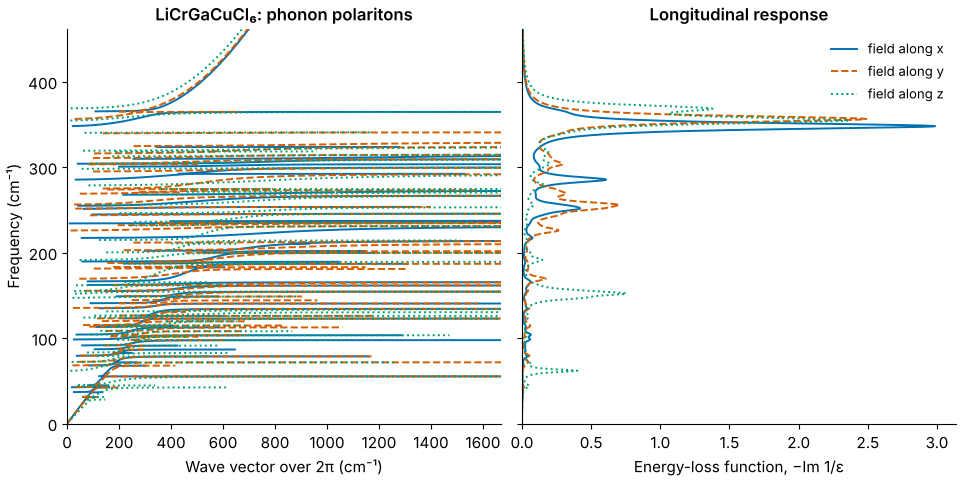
Left: the dispersion of light in polymorph F1 of LiCrGaCuCl6, without damping, for a field along each Cartesian axis. No wave travels where a curve is missing. Right: the energy-loss function with the assumed widths, which peaks at the longitudinal frequencies.

The widest ranges over which it is hyperbolic without a break, on a grid with steps of 0.08 cm⁻¹, are 231–260, 309–330 and 214–230 cm⁻¹.
